# Isotope shifts of the vibrations: Ba3Ta4Ga13, polymorph S3

Ba3Ta4Ga13 is treated as an alloy, with no charges.

The modes are from r²SCAN+rVV10, in our DFT code. The log of the vibrations tells of the occupations.

Changing an isotope changes the masses and leaves the force constants alone, so the shifts show which atoms each line belongs to. The dynamical matrix was built again from the force constants that were calculated for the vibrations at Γ, with each of the elements below in turn given another mass, and modes were paired by the overlap of their eigenvectors. A star marks a pair whose squared overlap is under 0.7, where the new mass mixes neighbouring modes and the shift means little. The masses are physical constants.

| Element | Usual mass (amu) | Substituted mass (amu) |
| --- | --- | --- |
| Ga | 69.723 | 70.925 |
| Ba | 137.327 | 133.905 |

| cm⁻¹ | Symmetry | Ga's share (%), and shift with ⁷¹Ga (cm⁻¹) | Ba's share (%), and shift with ¹³⁴Ba (cm⁻¹) |
| --- | --- | --- | --- |
| 26.3 | A′ | 46, -0.10 | 24, 0.08 |
| 27.8 | A″ | 49, -0.12 | 24, 0.08 |
| 32.8 | A′ | 64, -0.18 | 29, 0.12 |
| 37.1 | A″ | 62, -0.20 | 32, 0.15 |
| 43.2 | A′ | 50, -0.18 | 23, 0.12 |
| 49.6 | A′ | 45, -0.19 | 7, 0.04 |
| 51.1 | A′ | 66, -0.29 | 18, 0.11 |
| 52.2 | A″ | 89, -0.40 | 8, 0.05 |
| 55.6 | A′ | 55, -0.27 | 23, 0.16 |
| 57.0 | A′ | 86, -0.42 | 9, 0.06 |
| 58.4 | A′ | 64, -0.32 | 24, 0.18 |
| 58.6 | A″ | 67, -0.33 | 25, 0.18 |
| 65.1 | A′ | 85, -0.47 | 12, 0.10 |
| 66.6 | A″ | 50, -0.29 | 24, 0.19 |
| 68.8 | A″ | 52, -0.32 | 47, 0.38 |
| 69.8 | A′ | 36, -0.22 | 58, 0.51 |
| 70.9 | A′ | 31, -0.19 | 65, 0.58 |
| 72.5 | A″ | 64, -0.38 | 36, 0.36 |
| 72.7 | A′ | 43, -0.27 | 50, 0.45 |
| 73.6 | A′ | 47, -0.29 | 47, 0.44 |
| 75.1 | A″ | 34, -0.22 | 36, 0.34 |
| 77.1 | A′ | 20, -0.13 | 72, 0.70 |
| 79.7 | A″ | 97, -0.66 | 3, 0.03 |
| 80.5 | A′ | 46, -0.32 | 14, 0.11 |
| 80.8 | A′ | 36, -0.25 | 59, 0.62 |
| 83.8 | A′ | 53, -0.38 | 42, 0.45 |
| 84.2 | A″ | 43, -0.31 | 45, 0.46 |
| 85.6 | A′ | 48, -0.35 | 29, 0.32 |
| 85.9 | A″ | 39, -0.29 | 45, 0.47 |
| 89.1 | A″ | 43, -0.32 | 41, 0.48 |
| 90.3 | A′ | 63, -0.49 | 28, 0.31 |
| 91.8 | A′ | 72, -0.57 | 17, 0.19 |
| 92.4 | A″ | 56, -0.44 | 25, 0.29 |
| 94.1 | A′ | 64, -0.51 | 27, 0.33 |
| 94.5 | A″ | 40, -0.32 | 10, 0.13 |
| 95.4 | A′ | 71, -0.57 | 13, 0.16 |
| 96.6 | A″ | 42, -0.35 | 44, 0.52 |
| 98.5 | A′ | 52, -0.44 | 45, 0.54 |
| 99.8 | A′ | 68, -0.57 | 30, 0.39 |
| 100.8 | A″ | 60, -0.57 | 17, 0.21 |
| 101.5 | A″ | 59, -0.46 | 17, 0.22 |
| 102.1 | A′ | 72, -0.63 | 7, 0.10 |
| 102.6 | A″ | 44, -0.39 | 9, 0.14 |
| 104.4 | A′ | 75, -0.66 | 16, 0.20 |
| 105.0 | A′ | 77, -0.69 | 8, 0.12 |
| 105.5 | A″ | 67, -0.60 | 29, 0.40 |
| 106.1 | A′ | 76, -0.68 | 22, 0.30 |
| 107.4 | A″ | 90, -0.81 | 2, 0.03 |
| 108.4 | A′ | 62, -0.57 | 27, 0.38 |
| 110.6 | A′ | 59, -0.56 | 8, 0.10 |
| 112.0 | A′ | 67, -0.62 | 21, 0.30 |
| 112.5 | A′ | 74, -0.71 | 15, 0.21 |
| 114.8 | A″ | 69, -0.67 | 28, 0.42 |
| 115.7 | A′ | 42, -0.41 | 50, 0.74 |
| 118.6 | A′ | 55, -0.55 | 32, 0.43 |
| 120.7 | A′ | 59, -0.64 | 15, 0.27 |
| 121.7 | A′ | 55, -0.63* | 15, 0.18 |
| 121.8 | A′ | 62, -0.56* | 9, 0.20 |
| 123.4 | A″ | 75, -0.78 | 2, 0.04 |
| 125.6 | A′ | 46, -0.54 | 4, 0.06 |
| 126.8 | A′ | 74, -0.79 | 8, 0.14 |
| 127.2 | A″ | 66, -0.71 | 7, 0.11 |
| 127.7 | A′ | 74, -0.78 | 8, 0.14 |
| 129.5 | A′ | 58, -0.62 | 4, 0.07 |
| 130.4 | A′ | 79, -0.87 | 14, 0.24 |
| 134.4 | A′ | 24, -0.29 | 6, 0.11 |
| 136.5 | A″ | 48, -0.56 | 12, 0.21 |
| 137.5 | A′ | 65, -0.77 | 7, 0.12 |
| 140.1 | A′ | 37, -0.46 | 1, 0.02 |
| 142.2 | A′ | 66, -0.80 | 2, 0.04 |
| 142.2 | A″ | 38, -0.46 | 4, 0.08 |
| 145.0 | A′ | 68, -0.82 | 7, 0.12 |
| 145.6 | A′ | 75, -0.92 | 4, 0.07 |
| 148.3 | A′ | 67, -0.84 | 7, 0.13 |
| 152.6 | A″ | 67, -0.89 | 2, 0.04 |
| 153.0 | A′ | 65, -0.85 | 8, 0.15 |
| 154.1 | A′ | 41, -0.54 | 16, 0.31 |
| 156.4 | A″ | 69, -0.90 | 1, 0.02 |
| 157.8 | A′ | 85, -1.14 | 7, 0.15 |
| 162.0 | A′ | 79, -1.16 | 4, 0.07 |
| 162.3 | A′ | 75, -0.96 | 4, 0.09 |
| 164.9 | A′ | 87, -1.22 | 5, 0.11 |
| 165.8 | A″ | 68, -0.96 | 0, 0.00 |
| 166.1 | A′ | 27, -0.39 | 1, 0.01 |
| 168.9 | A′ | 41, -0.64 | 1, 0.03 |
| 171.4 | A′ | 59, -0.80 | 6, 0.15 |
| 171.5 | A″ | 51, -0.75 | 0, 0.01 |
| 173.6 | A″ | 95, -1.39 | 2, 0.05 |
| 175.0 | A″ | 97, -1.45 | 3, 0.06 |
| 175.5 | A′ | 84, -1.25 | 6, 0.14 |
| 179.7 | A′ | 80, -1.26 | 1, 0.01 |
| 180.9 | A″ | 100, -1.54 | 0, 0.00 |
| 181.4 | A′ | 59, -0.86 | 3, 0.07 |
| 184.2 | A″ | 100, -1.56 | 0, 0.01 |
| 185.6 | A′ | 98, -1.55 | 1, 0.03 |
| 187.2 | A′ | 97, -1.55 | 2, 0.05 |
| 190.7 | A′ | 98, -1.59 | 1, 0.03 |
| 190.9 | A′ | 84, -1.36 | 2, 0.04 |
| 193.2 | A′ | 73, -1.22 | 3, 0.07 |
| 194.2 | A′ | 85, -1.39 | 3, 0.07 |
| 197.3 | A′ | 71, -1.19 | 1, 0.02 |
| 198.3 | A″ | 63, -1.06 | 0, 0.00 |
| 201.8 | A′ | 79, -1.36 | 0, 0.01 |
| 205.2 | A′ | 90, -1.56 | 1, 0.01 |
| 208.3 | A′ | 77, -1.35 | 1, 0.01 |
| 210.7 | A″ | 94, -1.69 | 0, 0.00 |
| 212.7 | A′ | 76, -1.38 | 0, 0.00 |
| 215.9 | A′ | 95, -1.75 | 1, 0.01 |
| 217.8 | A′ | 98, -1.82 | 1, 0.02 |
| 218.7 | A′ | 84, -1.55 | 0, 0.01 |
| 220.3 | A″ | 83, -1.55 | 0, 0.00 |
| 220.6 | A′ | 80, -1.50 | 1, 0.02 |
| 224.5 | A″ | 84, -1.60 | 0, 0.00 |
| 229.0 | A″ | 75, -1.45 | 0, 0.00 |
| 239.9 | A″ | 69, -1.41 | 0, 0.01 |
| 250.6 | A′ | 85, -1.80 | 0, 0.00 |
| 261.0 | A′ | 82, -1.82 | 0, 0.00 |

For a small change of mass, or a mode that the element dominates, and unless the mode mixes with a near one of its own symmetry, a shift is close to ω[√(1 − s(1 − m/m′)) − 1], where m and m′ are the two masses and s is the element's share of the kinetic energy. That is exact for a diatomic molecule, and for any mode to first order in the change of mass. For the mode at 218 cm⁻¹ (A′) with ⁷¹Ga that is 217.8 × [√(1 − 0.982 × 0.0169) − 1] = -1.82 cm⁻¹, against -1.82 from the whole matrix. The shifts are harmonic, and leave out the change of volume and the disorder of a mixture of isotopes.

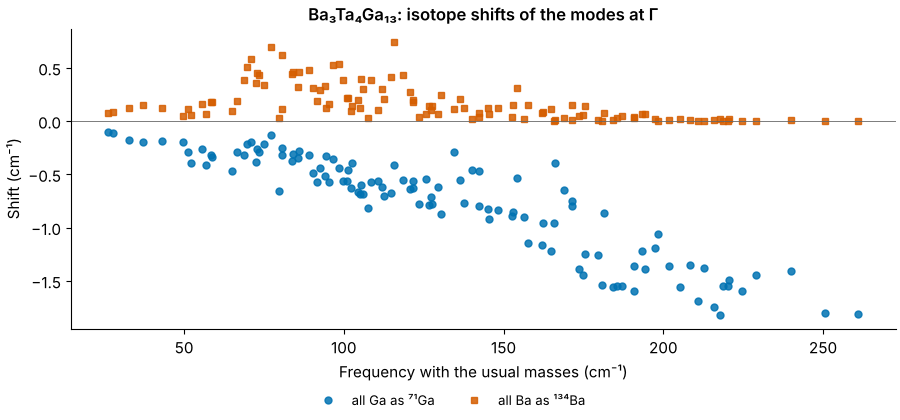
How far each real mode at Γ of polymorph S3 of Ba3Ta4Ga13 moves when all atoms of one element are given another isotope's mass.
